# Permittivity and Born charges: Sn2B2OF8, polymorph S4

The nominal charges in Sn2B2OF8 are Sn +2, B +3, O -2 and F -1.

The state of this polymorph that was run is S8.

## The electrons' response

A steady field polarises the electrons while the nuclei stay where they are. Density-functional perturbation theory gives that response, local fields included, here in r²SCAN in our DFT code, starting from a mesh of 5×3×2 k-points. The cell is the one that was relaxed for the vibrations, in r²SCAN+rVV10, and the axes are its Cartesian ones. The gap in this run is 4.73 eV.

It printed the following, with the sites numbered from 0 in the order B1, B2, B3, B4, O1, O2, F1, F2, F3, F4, F5, F6, F7, F8, F9, F10, F11, F12, F13, F14, F15, F16, Sn1, Sn2, Sn3, Sn4.

```
  ε∞ (high-frequency dielectric tensor):
        2.730243    -0.030123    -0.032223
       -0.030123     2.737513     0.034927
       -0.032223     0.034927     2.900877
  Born effective charges Z* (e; rows j = field, columns β = displacement):
    site 0:
         2.59980    0.03748   -0.09222
         0.22988    2.78076    0.05435
         0.14223    0.09006    2.41815
    site 1:
         2.15040   -0.03170   -0.01133
        -0.29133    2.53164   -0.25474
         0.08920   -0.08795    2.99888
    site 2:
         2.50820    0.00421   -0.07786
         0.12842    2.85118    0.09644
         0.24236    0.02134    2.40602
    site 3:
         2.14643   -0.17772    0.02008
        -0.34319    2.52887   -0.24282
         0.13150   -0.10411    3.00799
    site 4:
        -0.99127   -0.23194   -0.32790
        -0.08967   -2.26853    0.05866
        -0.55153    0.03520   -1.85132
    site 5:
        -0.98431   -0.23097   -0.34994
        -0.07898   -2.29873    0.02272
        -0.55560    0.04097   -1.84844
    site 6:
        -0.83322    0.08963    0.45296
         0.06553   -0.93254    0.24141
         0.58768    0.09971   -1.60428
    site 7:
        -1.15773    0.00771    0.65722
        -0.09155   -0.94507    0.15938
         0.60736    0.12223   -1.30837
    site 8:
        -1.90825    0.18315    0.12677
         0.23560   -1.13938   -0.60900
         0.24318   -0.79691   -1.34051
    site 9:
        -2.04249    0.23243    0.15027
         0.11088   -1.13556   -0.63379
         0.21232   -0.84065   -1.24071
    site 10:
        -1.05304   -0.32570   -0.16807
        -0.38900   -1.33535   -0.02416
        -0.18828    0.07025   -0.94594
    site 11:
        -0.84941   -0.06769   -0.07909
        -0.13344   -1.42118    0.39390
        -0.10937    0.43905   -1.10724
    site 12:
        -1.47264    0.14786   -0.60173
         0.11232   -0.82152    0.23872
        -0.63860    0.22210   -1.12929
    site 13:
        -0.79137    0.29598   -0.08603
         0.47717   -1.64641    0.40466
        -0.17282    0.45282   -0.80695
    site 14:
        -0.80846    0.05070    0.45294
         0.03983   -0.94210    0.24700
         0.57451    0.11335   -1.62626
    site 15:
        -1.13546    0.05608    0.56557
         0.01583   -0.90589    0.01643
         0.45834    0.03935   -1.16639
    site 16:
        -1.95885   -0.43890   -0.42179
        -0.28842   -1.09719   -0.59191
        -0.28508   -0.77374   -1.33653
    site 17:
        -2.03642    0.51490    0.44296
         0.22986   -1.12551   -0.64879
         0.38943   -0.86309   -1.28961
    site 18:
        -0.97160   -0.12943   -0.09444
        -0.23136   -1.33929   -0.02614
        -0.08973    0.08936   -0.95655
    site 19:
        -0.83390   -0.05676   -0.12977
        -0.12141   -1.45736    0.40979
        -0.17407    0.49490   -1.17027
    site 20:
        -1.37519    0.14992   -0.56797
         0.16713   -0.85490    0.34343
        -0.70060    0.30808   -1.27857
    site 21:
        -0.83891    0.45433   -0.13417
         0.56497   -1.67282    0.41965
        -0.22172    0.48690   -0.80696
    site 22:
         2.96968   -0.19233   -0.05748
        -0.16566    3.16062    0.02063
        -0.08827    0.09800    2.85355
    site 23:
         3.35414   -0.14697    0.07981
        -0.09344    3.17865   -0.07726
        -0.08129    0.04610    3.11768
    site 24:
         3.00390   -0.09160    0.10262
        -0.16371    3.14891    0.04229
        -0.09008    0.10998    2.89072
    site 25:
         3.30998   -0.10267    0.14859
         0.10373    3.15870   -0.06089
         0.26894    0.08668    3.12123
  Z* charge neutrality: 1.623e-2 e pre-enforcement
  solved inside a basis spanned on kpoints, on 8×6×4 k-points, taken by the longest dipole's decay: ε∞ is read to err by 8.8e-3, Z* by 9.8e-2 e
```

From the change between its meshes, our DFT code puts the error of ε∞ at 0.0088 and that of the charges at 0.098 e.

The principal values of the electronic permittivity ε∞ are 2.704, 2.749 and 2.916, with a mean of 2.790. Their square roots, 1.644, 1.658 and 1.708, are the refractive indices well below the gap and above the vibrations.

## Born charges

A Born charge Z*(αβ) is the dipole along α that appears for each Å that the atom moves along β, which is also the force along β in a field along α. The charges have to sum to zero over the cell. Our DFT code's raw ones missed that by 0.016 e, which it took off itself. The printed tensors come to the following in e, for one atom of each site:

| Site | Atoms | Mean | Principal values of the symmetric part |
| --- | --- | --- | --- |
| B1 | 1 | 2.600 | 2.40 2.53 2.86 |
| B2 | 1 | 2.560 | 2.09 2.53 3.06 |
| B3 | 1 | 2.588 | 2.36 2.53 2.88 |
| B4 | 1 | 2.561 | 2.01 2.58 3.09 |
| O1 | 1 | -1.704 | -2.29 -2.03 -0.79 |
| O2 | 1 | -1.710 | -2.32 -2.04 -0.77 |
| F1 | 1 | -1.123 | -1.88 -0.97 -0.52 |
| F2 | 1 | -1.137 | -1.89 -0.94 -0.59 |
| F3 | 1 | -1.463 | -2.21 -1.65 -0.53 |
| F4 | 1 | -1.473 | -2.24 -1.73 -0.45 |
| F5 | 1 | -1.111 | -1.59 -1.04 -0.70 |
| F6 | 1 | -1.126 | -1.71 -0.97 -0.70 |
| F7 | 1 | -1.141 | -2.00 -0.83 -0.60 |
| F8 | 1 | -1.082 | -1.97 -0.67 -0.61 |
| F9 | 1 | -1.126 | -1.90 -0.96 -0.53 |
| F10 | 1 | -1.069 | -1.66 -0.91 -0.63 |
| F11 | 1 | -1.464 | -2.44 -1.43 -0.52 |
| F12 | 1 | -1.484 | -2.56 -1.44 -0.45 |
| F13 | 1 | -1.089 | -1.41 -1.03 -0.83 |
| F14 | 1 | -1.154 | -1.79 -1.01 -0.66 |
| F15 | 1 | -1.170 | -2.06 -0.86 -0.59 |
| F16 | 1 | -1.106 | -2.10 -0.64 -0.58 |
| Sn1 | 1 | 2.995 | 2.81 2.88 3.29 |
| Sn2 | 1 | 3.217 | 3.10 3.13 3.42 |
| Sn3 | 1 | 3.015 | 2.85 2.95 3.23 |
| Sn4 | 1 | 3.197 | 2.99 3.16 3.44 |

The mean Born charges are +2.58 on B (nominally +3), -1.71 on O (nominally -2), -1.21 on F (nominally -1) and +3.11 on Sn (nominally +2). A Born charge differs from the ion's own charge because electrons shift along the bonds as their lengths change. The nominal charges are only those assumed for the formula, and needn't be the ions' own.

## The lattice's part

In a slow field the ions move too, along the modes that were calculated for the vibrations at Γ. A mode with the mass-weighted eigenvector e has the dipole p(α) = Σ Z*(αβ) e(β)/√m, summed over the atoms, and adds 4π(e²/4πε₀) p(α) p(β)/(V ω²) to the permittivity, where e²/4πε₀ = 14.400 eV Å.

For the mode that adds most, at 75 cm⁻¹ (A), |p|² is 0.12441 e²/amu, ω² is 0.02060 eV/Å²/amu and V is 328.82 Å³. So it adds 4π × 14.400 × 0.12441/(328.82 × 0.02060) = 3.323 to the trace, or 1.108 to the mean. All the real modes that carry a dipole follow.

| cm⁻¹ | Symmetry | Dipole p (e/√amu) | Δε xx | yy | zz | yz | xz | xy | Mean |
| --- | --- | --- | --- | --- | --- | --- | --- | --- | --- |
| 32.2 | A | -0.0170 0.0110 0.0104 | 0.042 | 0.018 | 0.016 | 0.016 | -0.025 | -0.027 | 0.025 |
| 44.3 | A | 0.0234 0.0033 -0.0173 | 0.042 | 0.001 | 0.023 | -0.004 | -0.031 | 0.006 | 0.022 |
| 58.1 | A | -0.2054 -0.0257 -0.0270 | 1.869 | 0.029 | 0.032 | 0.031 | 0.245 | 0.233 | 0.643 |
| 61.2 | A | 0.0803 0.0106 0.0116 | 0.258 | 0.005 | 0.005 | 0.005 | 0.037 | 0.034 | 0.089 |
| 65.8 | A | 0.2239 0.1794 0.0041 | 1.735 | 1.114 | 0.001 | 0.025 | 0.032 | 1.390 | 0.950 |
| 70.7 | A | 0.1592 -0.1173 -0.0528 | 0.759 | 0.412 | 0.083 | 0.185 | -0.252 | -0.559 | 0.418 |
| 74.9 | A | 0.3487 0.0493 -0.0193 | 3.248 | 0.065 | 0.010 | -0.025 | -0.180 | 0.459 | 1.108 |
| 81.5 | A | -0.0635 0.0614 -0.1233 | 0.091 | 0.085 | 0.343 | -0.171 | 0.176 | -0.088 | 0.173 |
| 82.3 | A | -0.0794 -0.0601 -0.0711 | 0.139 | 0.080 | 0.112 | 0.094 | 0.125 | 0.106 | 0.110 |
| 84.8 | A | 0.0975 0.0019 0.1173 | 0.198 | 0.000 | 0.286 | 0.005 | 0.238 | 0.004 | 0.162 |
| 90.1 | A | -0.0997 0.0903 -0.0130 | 0.183 | 0.150 | 0.003 | -0.022 | 0.024 | -0.166 | 0.112 |
| 98.4 | A | -0.1380 0.1867 -0.3963 | 0.295 | 0.539 | 2.427 | -1.143 | 0.845 | -0.398 | 1.087 |
| 101.7 | A | -0.1545 -0.0558 0.2172 | 0.346 | 0.045 | 0.683 | -0.175 | -0.486 | 0.125 | 0.358 |
| 109.0 | A | 0.0359 -0.0982 -0.0099 | 0.016 | 0.122 | 0.001 | 0.012 | -0.004 | -0.044 | 0.046 |
| 109.4 | A | 0.1580 -0.1037 -0.0713 | 0.312 | 0.135 | 0.064 | 0.092 | -0.141 | -0.205 | 0.170 |
| 114.2 | A | -0.0368 -0.2990 -0.0320 | 0.016 | 1.025 | 0.012 | 0.110 | 0.014 | 0.126 | 0.351 |
| 119.5 | A | -0.0375 0.0416 -0.0657 | 0.015 | 0.018 | 0.045 | -0.029 | 0.026 | -0.016 | 0.026 |
| 124.0 | A | 0.2064 -0.3481 0.2691 | 0.415 | 1.179 | 0.705 | -0.912 | 0.541 | -0.699 | 0.766 |
| 127.9 | A | -0.0136 0.0877 -0.2144 | 0.002 | 0.070 | 0.421 | -0.172 | 0.027 | -0.011 | 0.164 |
| 135.7 | A | 0.0042 0.0557 -0.0583 | 0.000 | 0.025 | 0.028 | -0.026 | -0.002 | 0.002 | 0.018 |
| 138.3 | A | 0.1396 0.1796 -0.1839 | 0.152 | 0.252 | 0.265 | -0.258 | -0.201 | 0.196 | 0.223 |
| 142.7 | A | -0.0529 -0.1338 0.0897 | 0.021 | 0.132 | 0.059 | -0.088 | -0.035 | 0.052 | 0.070 |
| 148.8 | A | 0.1701 -0.3156 0.1819 | 0.196 | 0.673 | 0.224 | -0.388 | 0.209 | -0.363 | 0.364 |
| 169.9 | A | -0.1502 -0.0296 0.1328 | 0.117 | 0.005 | 0.091 | -0.020 | -0.103 | 0.023 | 0.071 |
| 172.2 | A | 0.4291 0.1994 -0.1443 | 0.930 | 0.201 | 0.105 | -0.145 | -0.313 | 0.432 | 0.412 |
| 177.6 | A | -0.2169 0.1268 -0.0447 | 0.223 | 0.076 | 0.009 | -0.027 | 0.046 | -0.130 | 0.103 |
| 187.3 | A | -0.3992 0.1106 -0.0405 | 0.680 | 0.052 | 0.007 | -0.019 | 0.069 | -0.188 | 0.246 |
| 188.7 | A | -0.1478 -0.2840 0.1070 | 0.092 | 0.339 | 0.048 | -0.128 | -0.066 | 0.176 | 0.160 |
| 203.2 | A | 0.1999 -0.0369 0.0028 | 0.145 | 0.005 | 0.000 | 0.000 | 0.002 | -0.027 | 0.050 |
| 211.6 | A | -0.2591 0.0503 -0.0445 | 0.224 | 0.008 | 0.007 | -0.007 | 0.039 | -0.044 | 0.080 |
| 221.5 | A | 0.3424 -0.0116 0.0125 | 0.358 | 0.000 | 0.000 | 0.000 | 0.013 | -0.012 | 0.119 |
| 241.7 | A | 0.2614 -0.0587 0.0242 | 0.175 | 0.009 | 0.001 | -0.004 | 0.016 | -0.039 | 0.062 |
| 249.4 | A | -0.1953 -0.1098 -0.0192 | 0.092 | 0.029 | 0.001 | 0.005 | 0.009 | 0.052 | 0.041 |
| 293.1 | A | 0.0512 0.0094 -0.0006 | 0.005 | 0.000 | 0.000 | 0.000 | 0.000 | 0.001 | 0.002 |
| 295.8 | A | -0.0366 -0.1441 -0.0395 | 0.002 | 0.036 | 0.003 | 0.010 | 0.002 | 0.009 | 0.013 |
| 300.1 | A | 0.0435 -0.0223 -0.0276 | 0.003 | 0.001 | 0.001 | 0.001 | -0.002 | -0.002 | 0.002 |
| 306.1 | A | -0.1223 0.1613 0.1755 | 0.024 | 0.042 | 0.049 | 0.045 | -0.034 | -0.032 | 0.038 |
| 312.7 | A | 0.0060 0.0732 0.0928 | 0.000 | 0.008 | 0.013 | 0.010 | 0.001 | 0.001 | 0.007 |
| 314.8 | A | -0.0559 0.1212 0.1426 | 0.005 | 0.022 | 0.031 | 0.026 | -0.012 | -0.010 | 0.019 |
| 318.3 | A | 0.0860 -0.0930 -0.0623 | 0.011 | 0.013 | 0.006 | 0.009 | -0.008 | -0.012 | 0.010 |
| 329.0 | A | -0.0948 0.1718 0.2850 | 0.012 | 0.041 | 0.112 | 0.068 | -0.037 | -0.023 | 0.055 |
| 346.4 | A | 0.2203 0.2960 0.4030 | 0.061 | 0.109 | 0.203 | 0.149 | 0.111 | 0.081 | 0.124 |
| 353.5 | A | 0.2552 -0.1843 -0.1937 | 0.078 | 0.041 | 0.045 | 0.043 | -0.059 | -0.056 | 0.055 |
| 369.4 | A | 0.1405 -0.3817 -0.5155 | 0.022 | 0.160 | 0.291 | 0.216 | -0.079 | -0.059 | 0.158 |
| 380.4 | A | -0.0023 0.0564 -0.0314 | 0.000 | 0.003 | 0.001 | -0.002 | 0.000 | 0.000 | 0.001 |
| 384.1 | A | -0.0102 0.0282 -0.0317 | 0.000 | 0.001 | 0.001 | -0.001 | 0.000 | 0.000 | 0.001 |
| 411.7 | A | 0.0027 0.0832 0.1317 | 0.000 | 0.006 | 0.015 | 0.010 | 0.000 | 0.000 | 0.007 |
| 448.2 | A | 0.0210 -0.0298 -0.0385 | 0.000 | 0.001 | 0.001 | 0.001 | -0.001 | 0.000 | 0.001 |
| 453.9 | A | 0.0034 0.1197 0.1489 | 0.000 | 0.010 | 0.016 | 0.013 | 0.000 | 0.000 | 0.009 |
| 480.2 | A | -0.0655 -0.1060 -0.1161 | 0.003 | 0.007 | 0.009 | 0.008 | 0.005 | 0.005 | 0.006 |
| 483.3 | A | -0.0335 -0.0539 -0.1115 | 0.001 | 0.002 | 0.008 | 0.004 | 0.002 | 0.001 | 0.004 |
| 487.7 | A | 0.0404 0.0038 0.0511 | 0.001 | 0.000 | 0.002 | 0.000 | 0.001 | 0.000 | 0.001 |
| 490.8 | A | 0.0308 0.0400 0.0112 | 0.001 | 0.001 | 0.000 | 0.000 | 0.000 | 0.001 | 0.001 |
| 542.7 | A | -0.0428 -0.0338 0.0015 | 0.001 | 0.001 | 0.000 | 0.000 | 0.000 | 0.001 | 0.001 |
| 543.8 | A | 0.0221 0.0089 -0.0548 | 0.000 | 0.000 | 0.002 | 0.000 | -0.001 | 0.000 | 0.001 |
| 575.7 | A | -0.1805 -0.2519 -0.1750 | 0.015 | 0.029 | 0.014 | 0.020 | 0.014 | 0.021 | 0.019 |
| 580.5 | A | -0.0133 -0.0343 0.0039 | 0.000 | 0.001 | 0.000 | 0.000 | 0.000 | 0.000 | 0.000 |
| 624.3 | A | -0.0146 0.0047 0.0029 | 0.000 | 0.000 | 0.000 | 0.000 | 0.000 | 0.000 | 0.000 |
| 626.7 | A | -0.0416 0.0163 0.0204 | 0.001 | 0.000 | 0.000 | 0.000 | 0.000 | 0.000 | 0.000 |
| 734.0 | A | 0.0414 0.0338 -0.0424 | 0.000 | 0.000 | 0.000 | 0.000 | 0.000 | 0.000 | 0.000 |
| 737.6 | A | -0.0285 -0.2026 0.0808 | 0.000 | 0.011 | 0.002 | -0.005 | -0.001 | 0.002 | 0.004 |
| 800.4 | A | 0.2999 0.2735 0.9159 | 0.021 | 0.017 | 0.196 | 0.059 | 0.064 | 0.019 | 0.078 |
| 819.0 | A | -0.1861 0.0215 0.1279 | 0.008 | 0.000 | 0.004 | 0.001 | -0.005 | -0.001 | 0.004 |
| 920.0 | A | -0.9064 0.1565 0.1905 | 0.145 | 0.004 | 0.006 | 0.005 | -0.031 | -0.025 | 0.052 |
| 930.1 | A | 0.7249 -0.1755 -0.0543 | 0.091 | 0.005 | 0.001 | 0.002 | -0.007 | -0.022 | 0.032 |
| 985.0 | A | -0.9367 -0.0030 0.6553 | 0.135 | 0.000 | 0.066 | 0.000 | -0.095 | 0.000 | 0.067 |
| 990.5 | A | -0.1766 -0.1378 0.1146 | 0.005 | 0.003 | 0.002 | -0.002 | -0.003 | 0.004 | 0.003 |
| 1033.2 | A | 0.2609 -0.5080 0.1308 | 0.010 | 0.036 | 0.002 | -0.009 | 0.005 | -0.019 | 0.016 |
| 1037.0 | A | -0.1792 -0.4327 -0.7577 | 0.004 | 0.026 | 0.080 | 0.046 | 0.019 | 0.011 | 0.037 |
| 1043.6 | A | 0.2072 0.5735 0.4700 | 0.006 | 0.045 | 0.030 | 0.037 | 0.013 | 0.016 | 0.027 |
| 1046.3 | A | 0.4256 0.2573 0.4525 | 0.025 | 0.009 | 0.028 | 0.016 | 0.026 | 0.015 | 0.021 |
| 1054.5 | A | -0.2714 -0.0610 -0.9524 | 0.010 | 0.001 | 0.122 | 0.008 | 0.035 | 0.002 | 0.044 |
| 1081.6 | A | -0.1267 0.2799 0.0650 | 0.002 | 0.010 | 0.001 | 0.002 | -0.001 | -0.005 | 0.004 |
| 1106.7 | A | 0.0543 -1.6639 0.7783 | 0.000 | 0.338 | 0.074 | -0.158 | 0.005 | -0.011 | 0.138 |
| 1140.4 | A | 0.0693 -0.2422 0.0893 | 0.001 | 0.007 | 0.001 | -0.002 | 0.001 | -0.002 | 0.003 |

With ε∞, the static permittivity is:

```
16.821   0.280   0.791
 0.280  10.682  -2.523
 0.791  -2.523  10.455
```

Its principal values are 7.98, 13.06 and 16.92, with a mean of 12.65, of which the lattice gives 78%. It is the value at fixed cell shape, harmonic and at 0 K.

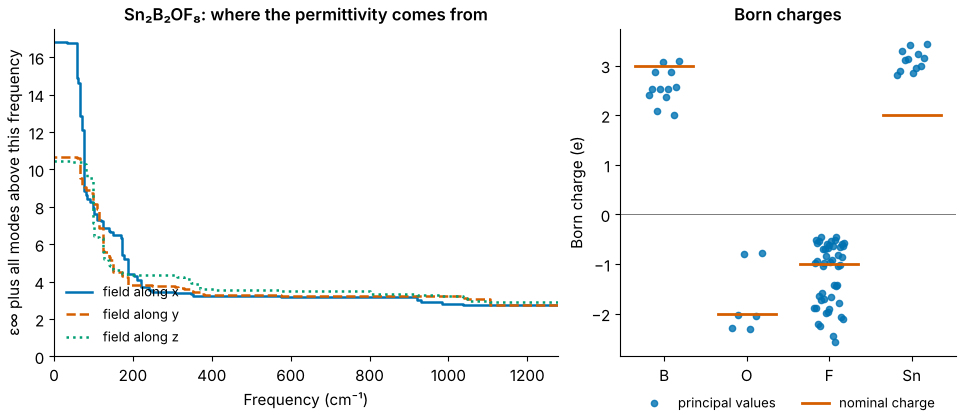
Left: the diagonal entries of the permittivity of polymorph S4 of Sn2B2OF8, as ε∞ plus what each real polar mode adds, summed from the highest mode down, so that they reach the static values at zero frequency. Right: the three principal values of the Born charge of each site, by element.

## Longitudinal modes

A long longitudinal wave of polarisation carries its own field, which stiffens it. For a wave along the unit vector q, the dynamical matrix gains 4π(e²/4πε₀) (q·p)(q·p)′/(V q·ε∞·q) between any two polar modes. The table has the polar modes' frequencies in cm⁻¹, in order, without that field and for waves along each axis. A row needn't be one mode throughout, since the field mixes them.

| No field | q along x | q along y | q along z |
| --- | --- | --- | --- |
| 32.2 | 32.2 | 32.2 | 32.2 |
| 44.3 | 44.4 | 44.3 | 44.4 |
| 58.1 | 59.6 | 58.2 | 58.2 |
| 61.2 | 61.5 | 61.2 | 61.2 |
| 65.8 | 67.6 | 67.8 | 65.8 |
| 70.7 | 71.5 | 72.4 | 70.9 |
| 74.9 | 81.0 | 75.2 | 74.9 |
| 81.5 | 82.0 | 81.7 | 81.9 |
| 82.3 | 84.0 | 82.7 | 82.7 |
| 84.8 | 88.3 | 84.8 | 85.6 |
| 90.1 | 92.8 | 90.6 | 90.1 |
| 98.4 | 99.7 | 100.1 | 100.8 |
| 101.7 | 105.0 | 101.9 | 108.7 |
| 109.0 | 109.0 | 109.1 | 109.0 |
| 109.4 | 113.1 | 109.9 | 112.5 |
| 114.2 | 114.7 | 117.6 | 114.4 |
| 119.5 | 119.6 | 119.5 | 119.7 |
| 124.0 | 127.8 | 127.6 | 126.3 |
| 127.9 | 128.6 | 133.0 | 134.3 |
| 135.7 | 135.7 | 135.9 | 136.1 |
| 138.3 | 139.8 | 140.5 | 141.9 |
| 142.7 | 142.9 | 144.1 | 145.6 |
| 148.8 | 150.6 | 163.2 | 160.6 |
| 169.9 | 170.1 | 169.9 | 170.9 |
| 172.2 | 176.0 | 175.6 | 177.1 |
| 177.6 | 181.1 | 180.6 | 181.4 |
| 187.3 | 188.6 | 187.5 | 187.4 |
| 188.7 | 199.3 | 202.9 | 193.2 |
| 203.2 | 206.9 | 210.2 | 203.2 |
| 211.6 | 216.3 | 216.6 | 211.9 |
| 221.5 | 235.9 | 221.6 | 221.5 |
| 241.7 | 247.4 | 242.2 | 241.8 |
| 249.4 | 282.5 | 251.2 | 249.4 |
| 293.1 | 293.8 | 293.1 | 293.1 |
| 295.8 | 296.2 | 297.1 | 295.9 |
| 300.1 | 300.4 | 300.1 | 300.1 |
| 306.1 | 308.8 | 307.7 | 307.2 |
| 312.7 | 312.8 | 313.0 | 313.0 |
| 314.8 | 315.2 | 315.8 | 315.7 |
| 318.3 | 319.6 | 319.0 | 318.5 |
| 329.0 | 330.1 | 330.8 | 331.8 |
| 346.4 | 348.9 | 349.9 | 350.8 |
| 353.5 | 363.3 | 356.5 | 356.3 |
| 369.4 | 376.0 | 379.9 | 380.4 |
| 380.4 | 380.4 | 383.8 | 384.0 |
| 384.1 | 384.1 | 387.1 | 394.1 |
| 411.7 | 411.7 | 412.5 | 414.1 |
| 448.2 | 448.3 | 448.3 | 448.3 |
| 453.9 | 453.9 | 454.9 | 455.4 |
| 480.2 | 480.4 | 480.8 | 480.8 |
| 483.3 | 483.4 | 483.6 | 484.3 |
| 487.7 | 487.8 | 487.7 | 487.9 |
| 490.8 | 490.8 | 490.9 | 490.8 |
| 542.7 | 542.8 | 542.8 | 542.7 |
| 543.8 | 543.9 | 543.9 | 544.0 |
| 575.7 | 577.2 | 578.5 | 576.9 |
| 580.5 | 580.5 | 580.6 | 580.5 |
| 624.3 | 624.3 | 624.3 | 624.3 |
| 626.7 | 626.7 | 626.7 | 626.7 |
| 734.0 | 734.1 | 734.0 | 734.1 |
| 737.6 | 737.6 | 738.8 | 737.8 |
| 800.4 | 802.4 | 802.4 | 817.3 |
| 819.0 | 819.8 | 819.0 | 823.4 |
| 920.0 | 925.3 | 920.4 | 920.7 |
| 930.1 | 948.3 | 930.7 | 930.2 |
| 985.0 | 990.3 | 985.0 | 989.9 |
| 990.5 | 1014.3 | 990.8 | 992.0 |
| 1033.2 | 1034.8 | 1034.6 | 1033.3 |
| 1037.0 | 1038.2 | 1038.7 | 1040.0 |
| 1043.6 | 1044.1 | 1045.7 | 1044.7 |
| 1046.3 | 1052.1 | 1050.9 | 1048.5 |
| 1054.5 | 1070.8 | 1054.6 | 1080.9 |
| 1081.6 | 1083.8 | 1082.2 | 1083.8 |
| 1106.7 | 1106.9 | 1139.4 | 1139.0 |
| 1140.4 | 1140.7 | 1193.3 | 1147.9 |

The Lyddane–Sachs–Teller relation checks the bookkeeping: the product of the squared frequencies with the field, over that without it, has to equal ε(0)/ε∞ along q. Along x the product is 6.161, and 16.821/2.730 = 6.161. Along y the product is 3.902, and 10.682/2.738 = 3.902. Along z the product is 3.604, and 10.455/2.901 = 3.604.

Over all directions the highest polar vibration reaches 1202 cm⁻¹, against 1140 without the field.

## Error bars

The response was calculated again on the same structure in HSE06, from a mesh of 4×3×2, to see how much rests on the functional. That run printed:

```
  ε∞ (high-frequency dielectric tensor):
        2.648261    -0.031491    -0.032785
       -0.031491     2.665877     0.040025
       -0.032785     0.040025     2.820893
  Born effective charges Z* (e; rows j = field, columns β = displacement):
    site 0:
         2.57845    0.04008   -0.08241
         0.22703    2.76912    0.06197
         0.13874    0.09097    2.40846
    site 1:
         2.14539   -0.03419    0.00175
        -0.27871    2.51095   -0.24417
         0.09936   -0.08673    2.97415
    site 2:
         2.49171    0.00997   -0.06613
         0.12777    2.83694    0.10320
         0.24336    0.02426    2.39329
    site 3:
         2.14385   -0.16692    0.02418
        -0.33006    2.50787   -0.23348
         0.13881   -0.10136    2.98286
    site 4:
        -0.99102   -0.21547   -0.32933
        -0.08807   -2.28384    0.07007
        -0.54120    0.04095   -1.83982
    site 5:
        -0.98362   -0.21324   -0.35254
        -0.07653   -2.31299    0.03534
        -0.54584    0.04776   -1.83545
    site 6:
        -0.82842    0.08780    0.44012
         0.06471   -0.91910    0.22912
         0.56962    0.09603   -1.58011
    site 7:
        -1.14974   -0.00096    0.64418
        -0.08510   -0.94293    0.15043
         0.60406    0.12411   -1.30330
    site 8:
        -1.90218    0.19248    0.12872
         0.24473   -1.15464   -0.62496
         0.24949   -0.81452   -1.36082
    site 9:
        -2.03237    0.23633    0.15775
         0.12695   -1.15563   -0.65123
         0.22266   -0.85906   -1.26197
    site 10:
        -1.04125   -0.32276   -0.16578
        -0.38195   -1.31853   -0.02509
        -0.18665    0.06083   -0.93607
    site 11:
        -0.83706   -0.06635   -0.07370
        -0.12974   -1.40435    0.38270
        -0.10532    0.42908   -1.09127
    site 12:
        -1.45723    0.14337   -0.59484
         0.10427   -0.81837    0.22943
        -0.63005    0.22072   -1.12204
    site 13:
        -0.79163    0.29545   -0.08780
         0.46039   -1.62431    0.39531
        -0.16851    0.44089   -0.80141
    site 14:
        -0.80603    0.04735    0.44470
         0.03931   -0.92771    0.23627
         0.55718    0.10947   -1.60150
    site 15:
        -1.12196    0.05241    0.54850
         0.02114   -0.90225    0.00951
         0.44925    0.03487   -1.15367
    site 16:
        -1.94883   -0.44118   -0.42282
        -0.30555   -1.11322   -0.60903
        -0.30725   -0.79122   -1.35777
    site 17:
        -2.03249    0.51959    0.45142
         0.25190   -1.14548   -0.66785
         0.40624   -0.88315   -1.31170
    site 18:
        -0.96277   -0.14244   -0.09519
        -0.23190   -1.32266   -0.02578
        -0.09329    0.07861   -0.94460
    site 19:
        -0.82241   -0.05621   -0.12452
        -0.11817   -1.43908    0.39903
        -0.16845    0.48124   -1.15108
    site 20:
        -1.36338    0.14739   -0.56643
         0.15894   -0.85197    0.33354
        -0.69569    0.31050   -1.27918
    site 21:
        -0.83605    0.44436   -0.13068
         0.54743   -1.65164    0.41143
        -0.21609    0.47365   -0.80166
    site 22:
         2.95260   -0.20598   -0.06089
        -0.18665    3.18540    0.03832
        -0.10187    0.12529    2.84574
    site 23:
         3.33001   -0.15254    0.06505
        -0.10029    3.16329   -0.03932
        -0.10337    0.08450    3.12103
    site 24:
         2.99027   -0.10548    0.09562
        -0.18482    3.17313    0.05908
        -0.10474    0.13587    2.88004
    site 25:
         3.27614   -0.09285    0.15107
         0.12297    3.14199   -0.02386
         0.28957    0.12645    3.12786
  Z* charge neutrality: 7.508e-6 e pre-enforcement
```

Its mean ε∞ is 2.7117, and its Born charges differ from the first run's by at most 0.040 e.

The mean of ε∞ is 2.79 ± 0.01. Worked out again, it changes by 0.009 with ε∞ raised by the program's estimate of its error. With the field's response in HSE06 instead it is 2.71, which the error bar leaves out.

The mean static permittivity is 12.65 ± 0.59. Worked out again, it changes by 0.075 with every frequency raised by 0.15%, as the tests moved the first frozen mode, with its noise added in quadrature; by 0.585 with the Born charges raised by the program's estimate of their error; by 0.009 with ε∞ raised by the program's estimate of its error. In quadrature those give 0.590. With the field's response in HSE06 instead it is 12.41, which the error bar leaves out.

The error bars are numerical, and rounded up. They leave out the functional's own error, which is usually the larger, and all effects of temperature.

```
Our DFT code, r²SCAN, ε∞ and the Born charges: 26 atoms (P1 at rest), 5×3×2 k-points, 500 eV, 44 s on one NVIDIA GB200 GPU
Our DFT code, HSE06, ε∞ and the Born charges: 26 atoms (P1 at rest), 4×3×2 k-points, 500 eV, 32 s on one NVIDIA GB200 GPU
```

## Limits

The static value is harmonic, at 0 K and fixed cell shape, and leaves out any conduction by ions or electrons.
